# Raman spectrum: LuTa3SeBr22, polymorph S2

The nominal charges in LuTa3SeBr22 are Lu +3, Ta +5, Se +4 and Br -1.

## The Raman tensors

A vibration scatters light if it changes the polarisability. The modes are from r²SCAN+rVV10. Third-order perturbation theory in r²SCAN, in our DFT code, gives how a shift of each atom changes the cell's polarisability. It also gives an estimate of its own error.

It returned these slopes of the polarisability in Å², for a shift of each atom along each axis, and 0.245 Å² as its estimate of any one's error. They were then made to sum to zero over the atoms, and averaged over the symmetry.

| Atom | Shift | xx | yy | zz | yz | xz | xy |
| --- | --- | --- | --- | --- | --- | --- | --- |
| Se1 | x | 1.2970 | -4.4210 | 5.6744 | -8.6464 | 7.0496 | 1.2552 |
| Se1 | y | -0.5850 | 11.7436 | -2.0036 | 12.3896 | -12.5072 | -6.9251 |
| Se1 | z | -9.5311 | 10.8275 | 19.5182 | -3.0717 | 7.3690 | -13.3872 |
| Br1 | x | 11.1070 | 0.5180 | 0.9067 | 3.4795 | 7.0142 | -0.5408 |
| Br1 | y | -1.4608 | -9.9997 | -2.7571 | 9.3900 | 1.5518 | 3.7380 |
| Br1 | z | 2.5614 | 4.1724 | 19.6845 | -0.0511 | 3.6319 | 1.7243 |
| Br2 | x | -4.7650 | 5.9831 | -1.4673 | 1.5834 | 2.7505 | 5.4768 |
| Br2 | y | 7.4694 | 26.6914 | 3.3497 | 2.6179 | 0.5371 | 2.0615 |
| Br2 | z | 4.0186 | 0.2688 | 11.0289 | 2.6342 | -3.0254 | -0.5792 |
| Br3 | x | 21.7667 | 6.2905 | 6.8714 | 2.4502 | -3.6625 | 2.3532 |
| Br3 | y | 0.3933 | 15.7819 | 9.3941 | -3.7413 | -0.2926 | 7.2567 |
| Br3 | z | -2.2455 | -3.0152 | -6.2371 | 4.4808 | 5.5611 | 1.0025 |
| Br4 | x | 7.5753 | 3.2615 | -3.4223 | -1.5443 | 0.7830 | -4.4114 |
| Br4 | y | -4.6144 | -11.4462 | 3.6478 | 5.9895 | -0.9082 | 4.2171 |
| Br4 | z | 0.4671 | 6.0436 | -1.6742 | 0.1345 | -0.8741 | -1.7475 |
| Br5 | x | -22.3232 | -5.2446 | -9.4132 | -0.2930 | -1.7982 | -3.9427 |
| Br5 | y | -3.6018 | -20.2839 | -6.2454 | 1.8220 | 0.4376 | -10.0596 |
| Br5 | z | -1.1009 | 3.7981 | 5.2519 | -3.1069 | -5.8272 | 1.4778 |
| Br6 | x | -7.4183 | -1.9171 | 0.6988 | -0.2349 | -1.7114 | 2.1052 |
| Br6 | y | 3.9703 | 8.9257 | 0.3720 | -4.6196 | -0.1737 | -2.5090 |
| Br6 | z | 0.9426 | -2.3465 | 2.3956 | -1.4974 | 0.8830 | -0.1092 |
| Br7 | x | -11.3010 | -7.1042 | -12.9822 | 4.1955 | -10.7687 | 3.7051 |
| Br7 | y | 4.6293 | 21.9148 | 17.4486 | -18.6988 | 3.0708 | -9.0333 |
| Br7 | z | -6.5288 | -16.8739 | -42.3077 | 15.0488 | -15.9693 | 3.3707 |
| Br8 | x | -43.3293 | -12.5550 | -5.6069 | 0.3534 | 4.1044 | -11.2327 |
| Br8 | y | -6.5172 | -21.6148 | -3.1050 | 3.8184 | -2.8277 | -15.0209 |
| Br8 | z | 14.1489 | 6.9820 | 4.5012 | -3.4509 | -5.9004 | 1.6766 |
| Br9 | x | 10.3686 | 2.5737 | 3.5937 | 0.6824 | -5.1466 | -7.0567 |
| Br9 | y | -5.9833 | -20.2752 | -6.0467 | -2.4071 | -0.9628 | 3.1231 |
| Br9 | z | -2.5880 | -0.5931 | -15.5926 | -6.8069 | 4.8076 | 0.7444 |
| Br10 | x | 22.2704 | 5.9211 | 9.4023 | 0.4184 | 1.8586 | 3.2448 |
| Br10 | y | 2.6302 | 19.9666 | 8.5252 | -2.8161 | 1.5150 | 7.8106 |
| Br10 | z | 0.4988 | -2.9381 | -7.5419 | 3.9458 | 5.7377 | 0.4937 |
| Br11 | x | 22.4029 | 5.7099 | 8.1332 | 1.1837 | 1.2951 | 4.1208 |
| Br11 | y | 4.0929 | 21.1099 | 5.3925 | -1.2069 | -0.7142 | 10.6579 |
| Br11 | z | 0.4695 | -3.8553 | -6.1696 | 3.4073 | 5.5320 | -1.1824 |
| Br12 | x | 6.6743 | 1.6618 | -1.2916 | 2.5182 | 3.1096 | 2.2711 |
| Br12 | y | -0.7419 | -17.0592 | -5.8457 | 7.8834 | 3.6902 | 4.2130 |
| Br12 | z | 4.6698 | 10.2832 | 18.8918 | -4.3190 | 0.4799 | 1.2958 |
| Br13 | x | -11.5570 | -2.3190 | -3.0864 | -1.2133 | -6.8332 | 0.5881 |
| Br13 | y | 1.7011 | 11.7578 | 4.4763 | -10.4441 | -1.7473 | -3.7863 |
| Br13 | z | -3.3226 | -6.4600 | -24.5736 | 2.6247 | -4.4107 | -1.2803 |
| Br14 | x | -21.4153 | -6.5450 | -6.9072 | -1.7590 | 2.6644 | -2.3412 |
| Br14 | y | -1.1704 | -16.7635 | -8.7193 | 3.5660 | -0.1720 | -7.4001 |
| Br14 | z | 0.7751 | 3.2097 | 6.6238 | -5.0007 | -6.1502 | -1.5718 |
| Br15 | x | 9.7374 | 8.0231 | 5.8112 | 4.5420 | -8.6275 | -12.4307 |
| Br15 | y | -12.6861 | -42.6934 | -12.2773 | -8.9820 | 7.6005 | 9.9627 |
| Br15 | z | -6.4603 | -8.2664 | -21.5037 | -12.6794 | 11.9291 | 8.3806 |
| Br16 | x | 10.7168 | 2.5027 | 4.2474 | 0.6443 | 6.4704 | -0.7181 |
| Br16 | y | -1.0844 | -12.2717 | -4.8169 | 11.0256 | 2.3384 | 3.4864 |
| Br16 | z | 2.6042 | 7.4549 | 26.8416 | -2.9266 | 3.6133 | 1.6543 |
| Br17 | x | -10.1473 | -2.7148 | -3.7428 | -0.3728 | 5.5321 | 7.3060 |
| Br17 | y | 5.9503 | 19.9413 | 4.0676 | 3.0954 | 1.6381 | -1.9157 |
| Br17 | z | 3.2241 | 0.7851 | 13.5428 | 7.0378 | -4.5087 | 0.2669 |
| Br18 | x | 6.7600 | 3.5906 | -0.7715 | -1.1080 | -0.5510 | -3.7089 |
| Br18 | y | -4.5695 | -9.9724 | 0.9460 | 3.7972 | -1.1997 | 3.7756 |
| Br18 | z | 2.8498 | 7.1086 | -0.8326 | 0.2856 | 0.2809 | -2.0959 |
| Br19 | x | -20.4639 | -7.9049 | -9.3393 | -0.2980 | 2.7163 | -1.6539 |
| Br19 | y | 0.7299 | -19.2400 | -14.3455 | 9.0576 | -0.8279 | -5.8960 |
| Br19 | z | 2.0058 | 5.7189 | 11.2304 | -7.0126 | -5.8396 | -1.9086 |
| Br20 | x | -7.9300 | -3.7495 | 1.9471 | 2.5538 | -1.0763 | 4.3003 |
| Br20 | y | 4.1790 | 10.9220 | -4.7565 | -5.0929 | 0.5797 | -3.9536 |
| Br20 | z | -1.6916 | -5.4454 | 2.6220 | -0.9086 | 0.6973 | 1.9976 |
| Br21 | x | 41.9847 | 11.3822 | 5.5723 | -1.0489 | 0.1151 | 11.8102 |
| Br21 | y | 10.0300 | 24.0733 | 3.6185 | -3.2615 | -2.1728 | 13.2953 |
| Br21 | z | 8.1673 | -4.8177 | -1.3796 | 3.0005 | 8.3182 | -1.8157 |
| Br22 | x | -9.9568 | -2.7858 | -3.4195 | -0.8608 | 5.9049 | 6.8787 |
| Br22 | y | 5.6396 | 20.8788 | 7.3606 | 2.6727 | -0.1305 | -3.2756 |
| Br22 | z | 3.0802 | 0.8408 | 18.2824 | 7.2236 | -5.4752 | -0.7342 |
| Lu1 | x | -0.1668 | -4.6940 | 5.3665 | -5.9854 | -0.3850 | -2.9921 |
| Lu1 | y | -4.7498 | -1.6793 | 0.3634 | -0.8437 | 0.1004 | -1.2620 |
| Lu1 | z | -15.2884 | -4.6467 | -5.1293 | 1.3886 | -1.4389 | 3.3753 |
| Ta1 | x | 1.4374 | -0.8519 | 3.0541 | -5.4001 | 11.9751 | 5.3785 |
| Ta1 | y | 2.7172 | 9.2989 | 0.3044 | 11.3445 | -0.4920 | 1.8378 |
| Ta1 | z | 7.0432 | 5.8333 | 21.2716 | 0.8140 | 2.0328 | -0.4026 |
| Ta2 | x | -2.3719 | 5.3020 | 6.2605 | -1.8591 | -10.2328 | -6.1044 |
| Ta2 | y | -3.5104 | -9.2691 | 3.8699 | -15.0249 | 1.2457 | -3.8061 |
| Ta2 | z | -4.0262 | -4.3406 | -19.4838 | -2.2284 | -1.1927 | -0.9489 |
| Ta3 | x | -0.9526 | 0.0865 | -6.0895 | 6.0194 | -12.5500 | -3.6604 |
| Ta3 | y | -2.8572 | -10.4375 | -2.2177 | -11.3310 | 0.8235 | -0.5924 |
| Ta3 | z | -4.7430 | -9.7280 | -29.2613 | 1.0337 | -0.2613 | 0.3029 |

Summing over the atoms with a mode's eigenvector, over the roots of the masses, gives its Raman tensor, in Å²/√amu. A degenerate mode has one for each partner.

| cm⁻¹ | Symmetry | xx | yy | zz | yz | xz | xy |
| --- | --- | --- | --- | --- | --- | --- | --- |
| 17.6 | A | 0.011 | -0.072 | -0.148 | 0.122 | -0.021 | 0.028 |
| 19.1 | A | 0.001 | -0.046 | -0.121 | 0.093 | -0.036 | 0.004 |
| 20.8 | A | -0.030 | -0.100 | 0.205 | -0.131 | -0.080 | -0.146 |
| 22.2 | A | 0.055 | -0.001 | 0.070 | -0.126 | -0.070 | -0.126 |
| 29.7 | A | 0.146 | -0.123 | -0.125 | 0.140 | -0.010 | -0.093 |
| 30.2 | A | -0.100 | -0.148 | 0.231 | -0.093 | 0.019 | -0.017 |
| 36.7 | A | -0.262 | 0.212 | 0.032 | -0.025 | -0.035 | 0.170 |
| 39.4 | A | 0.426 | -0.355 | -0.716 | 0.630 | 0.190 | 0.228 |
| 43.8 | A | -0.243 | 0.389 | -0.186 | -0.163 | 0.090 | 0.254 |
| 45.0 | A | 0.402 | -0.807 | 0.034 | 0.170 | -0.060 | -0.405 |
| 46.1 | A | -0.228 | 0.406 | 0.023 | -0.156 | -0.185 | 0.108 |
| 47.8 | A | -0.125 | -0.313 | -0.706 | 0.000 | 0.129 | -0.175 |
| 49.6 | A | -0.263 | 0.171 | 0.219 | -0.040 | -0.095 | -0.051 |
| 50.8 | A | 0.116 | 0.337 | -0.078 | -0.041 | -0.473 | -0.147 |
| 52.6 | A | -0.166 | -0.296 | -0.191 | -0.008 | 0.060 | 0.168 |
| 53.9 | A | 0.023 | -0.015 | 0.157 | -0.027 | 0.020 | 0.027 |
| 55.3 | A | 0.001 | 0.209 | 0.269 | -0.189 | 0.047 | -0.106 |
| 57.3 | A | 0.130 | 0.044 | -0.053 | 0.002 | -0.237 | -0.084 |
| 59.6 | A | -0.181 | -0.187 | -0.338 | 0.274 | 0.089 | 0.036 |
| 64.1 | A | 0.146 | 0.180 | 0.385 | -0.203 | 0.195 | -0.001 |
| 67.6 | A | 0.420 | 0.224 | 0.048 | -0.060 | -0.118 | 0.041 |
| 68.3 | A | 0.205 | 0.371 | 0.565 | 0.308 | -0.130 | 0.174 |
| 72.3 | A | -0.503 | -0.216 | 1.215 | -0.507 | 0.087 | -0.057 |
| 73.9 | A | 0.140 | 0.377 | -0.050 | 0.131 | -0.260 | 0.009 |
| 75.4 | A | -0.197 | 0.380 | -0.275 | -0.031 | -0.603 | -0.172 |
| 77.5 | A | 0.396 | -0.852 | 0.470 | -0.260 | -0.418 | -0.362 |
| 80.3 | A | -0.764 | -0.788 | 1.595 | 1.141 | -0.207 | 0.723 |
| 82.9 | A | -0.599 | -0.440 | 0.547 | 0.377 | 0.405 | 0.389 |
| 84.0 | A | -0.088 | -1.239 | 0.960 | 0.486 | -0.369 | -0.082 |
| 87.3 | A | 0.135 | -0.768 | 0.201 | -0.117 | -0.196 | -0.377 |
| 88.7 | A | -0.700 | 0.821 | 0.454 | -0.561 | -0.264 | 0.204 |
| 88.9 | A | -0.690 | -0.324 | -0.400 | 0.277 | -0.140 | -0.431 |
| 89.9 | A | -1.025 | 1.163 | -0.466 | -0.490 | 0.391 | 0.379 |
| 93.7 | A | -0.782 | 0.758 | 1.441 | -0.102 | -0.270 | 0.688 |
| 95.0 | A | -0.232 | 0.204 | 0.460 | 0.088 | -0.163 | 0.237 |
| 101.8 | A | -0.482 | 0.275 | -1.033 | -0.578 | 0.180 | -0.415 |
| 103.5 | A | -0.380 | 0.179 | 0.443 | 0.318 | -0.089 | 0.360 |
| 106.3 | A | 0.447 | 1.159 | -1.385 | -1.091 | 0.250 | -0.596 |
| 108.0 | A | -0.617 | -0.303 | -1.066 | 0.018 | 0.064 | -0.217 |
| 110.9 | A | 0.080 | -0.253 | 0.058 | 0.135 | 0.094 | 0.004 |
| 111.9 | A | -0.186 | 0.404 | -0.116 | -0.165 | 0.446 | 0.215 |
| 112.9 | A | -0.103 | 0.216 | -0.777 | -0.112 | 0.070 | -0.370 |
| 113.0 | A | -0.635 | -0.400 | -0.759 | 0.270 | 0.625 | 0.010 |
| 115.1 | A | 0.060 | 1.159 | -1.221 | 1.455 | 1.972 | 1.259 |
| 116.0 | A | -0.513 | 0.924 | -0.152 | -0.289 | 0.462 | 0.247 |
| 117.7 | A | -2.057 | 1.428 | 0.084 | -0.818 | -0.472 | 0.337 |
| 121.0 | A | -0.490 | 0.274 | 1.150 | -0.847 | -0.152 | -0.051 |
| 125.4 | A | 0.224 | 0.028 | 0.786 | -0.435 | 1.769 | 0.488 |
| 126.2 | A | -2.508 | 2.893 | 0.531 | -1.516 | -0.139 | 0.942 |
| 127.9 | A | -1.596 | 1.300 | 0.829 | -0.472 | -0.018 | -0.297 |
| 128.6 | A | 2.131 | -1.160 | -1.073 | 0.119 | 0.148 | 1.173 |
| 135.1 | A | 0.015 | -0.185 | -0.195 | 0.351 | -0.002 | 0.190 |
| 143.6 | A | -0.404 | -0.363 | -0.091 | 0.130 | 0.019 | -0.182 |
| 145.8 | A | 5.631 | 3.821 | 1.841 | -0.521 | -0.411 | 2.063 |
| 151.0 | A | 0.408 | 0.073 | 0.271 | -0.204 | 0.132 | 0.279 |
| 151.2 | A | -0.920 | -0.614 | 1.446 | 0.356 | 0.094 | -1.751 |
| 154.1 | A | 3.096 | 3.882 | 1.937 | -0.521 | -0.257 | -0.056 |
| 163.0 | A | -0.671 | -0.904 | -1.170 | -0.021 | 0.028 | -0.829 |
| 164.5 | A | -0.522 | -0.318 | -0.144 | 0.335 | -0.197 | 0.087 |
| 166.4 | A | 0.270 | 1.298 | -1.486 | -0.877 | 0.303 | -1.534 |
| 170.5 | A | -1.910 | 2.956 | -0.402 | -0.151 | -0.260 | 0.414 |
| 177.3 | A | -1.192 | -0.780 | 1.702 | -2.046 | 0.599 | -0.229 |
| 183.8 | A | -1.650 | -1.056 | -0.659 | 0.798 | -0.354 | 1.170 |
| 205.5 | A | -0.715 | -0.760 | -0.859 | 0.343 | -0.806 | -0.065 |
| 214.3 | A | 2.912 | 3.012 | 2.180 | -1.321 | -0.117 | 0.208 |
| 219.2 | A | -0.280 | 0.028 | 0.509 | 0.150 | 0.528 | -0.445 |
| 220.6 | A | 2.845 | 2.142 | 0.980 | -0.421 | -0.345 | 0.886 |
| 231.5 | A | 2.874 | 3.628 | 1.176 | 1.061 | -0.799 | 0.171 |
| 232.3 | A | -0.764 | 0.084 | 0.355 | 0.441 | -0.351 | -1.045 |
| 235.6 | A | 0.581 | 0.175 | 1.456 | -1.442 | 1.842 | 0.916 |
| 236.3 | A | 0.106 | -0.751 | 1.021 | -1.779 | 2.245 | 0.785 |
| 241.6 | A | 0.303 | -1.990 | -2.303 | 0.095 | -0.159 | 1.816 |
| 248.4 | A | -1.233 | -2.418 | -0.175 | -1.648 | 1.271 | 0.634 |
| 249.6 | A | -0.192 | -0.085 | 0.481 | -0.656 | 0.531 | 0.059 |
| 254.8 | A | 0.278 | 1.475 | 1.710 | -0.200 | 0.325 | -0.484 |
| 258.7 | A | -0.650 | -2.864 | -3.881 | 0.273 | -0.298 | 1.046 |
| 262.8 | A | -2.835 | -3.767 | -5.835 | 0.214 | -0.350 | 0.240 |
| 264.6 | A | 0.739 | 1.353 | 1.853 | 0.072 | 0.405 | -0.334 |

## The lines of a powder

A powder sees only a tensor's mean a and its anisotropy γ, summed in squares over any partners. The activity, here for each primitive cell, is 45a² + 7γ², and the depolarisation ratio is 3γ²/(45a² + 4γ²), which is 0.75 unless the mode keeps the whole symmetry. For the strongest line, at 146 cm⁻¹ (A), a² = 14.1710 and γ² = 24.8696 Å⁴/amu, so 45a² + 7γ² = 811.78. A line's area is the activity times (ν₀ − ν)⁴ (n + 1)/ν, where ν₀ is the laser's 18,797 cm⁻¹ and n is the mode's occupation, here 0.988 at 300 K. These modes include polar ones. Light that is sent straight back makes a wave along its own path, whose field mixes those modes and moves some of their scattering to other frequencies. So the waves were found for 300 directions, and each one's scattering was shared among the modes that it is made of, with a weight of 1/(1 + (Δ/15 cm⁻¹)⁴) for its distance Δ from each. That usually lowers a polar line's activity, and mixing can raise it. The depolarisation ratios are those of the plain tensors. For this line the activity that is seen becomes 624.97. As the share of the light that is sent straight back, this line's is 719 × 10⁻⁹ per cm and steradian.

| cm⁻¹ | Symmetry | a² | γ² | Activity (Å⁴/amu) | Activity seen | Depolarisation | Area (strongest = 100) | Kinetic energy and motion |
| --- | --- | --- | --- | --- | --- | --- | --- | --- |
| 17.6 | A | 0.0049 | 0.0673 | 0.692 | 0.695 | 0.41 | 5.9 | Br 68%, Ta 20% |
| 19.1 | A | 0.0031 | 0.0411 | 0.427 | 0.431 | 0.41 | 3.1 | Br 72% |
| 20.8 | A | 0.0006 | 0.211 | 1.51 | 1.47 | 0.73 | 8.9 | Br 71%, Ta 25% |
| 22.2 | A | 0.0017 | 0.114 | 0.874 | 0.875 | 0.64 | 4.7 | Br 74%, Ta 22% |
| 29.7 | A | 0.0012 | 0.158 | 1.16 | 1.17 | 0.69 | 3.6 | Br 68%, Ta 24% |
| 30.2 | A | 0 | 0.156 | 1.09 | 1.08 | 0.75 | 3.2 | Br 69%, Ta 25% |
| 36.7 | A | 0 | 0.264 | 1.85 | 1.88 | 0.75 | 3.8 | Br 68%, Ta 22% |
| 39.4 | A | 0.0464 | 2.48 | 19.4 | 19.5 | 0.62 | 34.6 | Br 81% |
| 43.8 | A | 0.0002 | 0.664 | 4.66 | 4.59 | 0.75 | 6.6 | Br 93% |
| 45.0 | A | 0.0153 | 1.74 | 12.9 | 12.9 | 0.68 | 17.7 | Br 97% |
| 46.1 | A | 0.0045 | 0.517 | 3.82 | 3.75 | 0.68 | 4.9 | Br 86% |
| 47.8 | A | 0.145 | 0.406 | 9.38 | 9.21 | 0.15 | 11.3 | Br 80% |
| 49.6 | A | 0.0018 | 0.251 | 1.84 | 1.79 | 0.69 | 2.0 | Br 92% |
| 50.8 | A | 0.0156 | 0.871 | 6.80 | 6.70 | 0.62 | 7.3 | Br 94% |
| 52.6 | A | 0.0474 | 0.109 | 2.90 | 3.20 | 0.13 | 3.3 | Br 98% |
| 53.9 | A | 0.0030 | 0.0301 | 0.346 | 0.339 | 0.35 | 0.3 | Br 97% |
| 55.3 | A | 0.0256 | 0.207 | 2.60 | 2.83 | 0.31 | 2.6 | Br 96% |
| 57.3 | A | 0.0016 | 0.214 | 1.57 | 1.63 | 0.69 | 1.4 | Br 98% |
| 59.6 | A | 0.0554 | 0.277 | 4.43 | 4.00 | 0.23 | 3.2 | Br 89% |
| 64.1 | A | 0.0561 | 0.288 | 4.54 | 5.28 | 0.24 | 3.7 | Br 96% |
| 67.6 | A | 0.0531 | 0.161 | 3.52 | 4.38 | 0.16 | 2.8 | Br 81% |
| 68.3 | A | 0.145 | 0.525 | 10.2 | 9.45 | 0.18 | 5.9 | Br 76%, Ta 17% |
| 72.3 | A | 0.0273 | 3.34 | 24.6 | 24.5 | 0.69 | 13.8 | Br 82%, Ta 17% |
| 73.9 | A | 0.0242 | 0.393 | 3.84 | 4.15 | 0.44 | 2.2 | Br 92% |
| 75.4 | A | 0.0009 | 1.57 | 11.0 | 10.2 | 0.75 | 5.3 | Br 81% |
| 77.5 | A | 0 | 2.78 | 19.4 | 19.1 | 0.75 | 9.4 | Br 80%, Lu 15% |
| 80.3 | A | 0.0002 | 11.2 | 78.6 | 79.2 | 0.75 | 36.7 | Br 96% |
| 82.9 | A | 0.0270 | 2.53 | 18.9 | 18.2 | 0.67 | 8.0 | Br 93% |
| 84.0 | A | 0.0150 | 4.77 | 34.0 | 33.6 | 0.72 | 14.4 | Br 89% |
| 87.3 | A | 0.0207 | 1.46 | 11.2 | 11.5 | 0.65 | 4.6 | Br 72%, Ta 27% |
| 88.7 | A | 0.0367 | 3.17 | 23.8 | 23.5 | 0.66 | 9.1 | Br 92% |
| 88.9 | A | 0.222 | 0.957 | 16.7 | 16.0 | 0.21 | 6.1 | Br 85% |
| 89.9 | A | 0.0120 | 5.49 | 39.0 | 38.9 | 0.73 | 14.7 | Br 82% |
| 93.7 | A | 0.223 | 5.56 | 49.0 | 47.8 | 0.52 | 16.8 | Br 86% |
| 95.0 | A | 0.0207 | 0.639 | 5.41 | 7.31 | 0.55 | 2.5 | Br 83%, Ta 15% |
| 101.8 | A | 0.171 | 2.91 | 28.1 | 24.0 | 0.45 | 7.2 | Br 75%, Ta 24% |
| 103.5 | A | 0.0066 | 1.24 | 9.01 | 14.4 | 0.71 | 4.2 | Br 85% |
| 106.3 | A | 0.0054 | 9.99 | 70.2 | 67.6 | 0.75 | 18.9 | Br 88% |
| 108.0 | A | 0.438 | 0.596 | 23.9 | 25.2 | 0.08 | 6.8 | Br 73%, Ta 25% |
| 110.9 | A | 0.0015 | 0.185 | 1.36 | 2.06 | 0.69 | 0.5 | Br 80%, Ta 20% |
| 111.9 | A | 0.0012 | 1.13 | 7.95 | 6.51 | 0.74 | 1.7 | Br 89% |
| 112.9 | A | 0.0490 | 1.23 | 10.8 | 14.0 | 0.52 | 3.5 | Br 81%, Ta 17% |
| 113.0 | A | 0.357 | 1.49 | 26.5 | 22.3 | 0.20 | 5.6 | Br 73%, Ta 26% |
| 115.1 | A | 0 | 27.0 | 189 | 189 | 0.75 | 45.8 | Br 89% |
| 116.0 | A | 0.0075 | 2.75 | 19.6 | 20.7 | 0.73 | 4.9 | Br 83%, Ta 17% |
| 117.7 | A | 0.0331 | 12.3 | 87.5 | 87.1 | 0.73 | 20.2 | Br 97% |
| 121.0 | A | 0.0971 | 4.25 | 34.1 | 40.4 | 0.60 | 9.0 | Br 91% |
| 125.4 | A | 0.120 | 11.1 | 83.3 | 85.5 | 0.67 | 17.8 | Br 78%, Se 19% |
| 126.2 | A | 0.0932 | 31.6 | 225 | 212 | 0.73 | 43.5 | Br 99% |
| 127.9 | A | 0.0316 | 8.18 | 58.7 | 59.4 | 0.72 | 11.9 | Br 94% |
| 128.6 | A | 0.0012 | 14.8 | 104 | 126 | 0.75 | 25.0 | Br 91% |
| 135.1 | A | 0.0148 | 0.519 | 4.30 | 13.1 | 0.57 | 2.4 | Br 98%; stretches Ta–Br |
| 143.6 | A | 0.0820 | 0.238 | 5.36 | 82.4 | 0.15 | 13.5 | Br 84%, Ta 16%; stretches Ta–Br |
| 145.8 | A | 14.2 | 24.9 | 812 | 625 | 0.10 | 100.0 | Br 91% |
| 151.0 | A | 0.0629 | 0.496 | 6.30 | 11.0 | 0.31 | 1.7 | Br 100%; stretches Ta–Br |
| 151.2 | A | 0.0009 | 14.6 | 102 | 299 | 0.75 | 45.0 | Br 96% |
| 154.1 | A | 8.83 | 3.89 | 425 | 298 | 0.03 | 43.4 | Br 92% |
| 163.0 | A | 0.837 | 2.25 | 53.5 | 47.1 | 0.14 | 6.2 | Br 91%; stretches Ta–Br |
| 164.5 | A | 0.107 | 0.585 | 8.92 | 23.3 | 0.24 | 3.0 | Br 79% |
| 166.4 | A | 0.0007 | 15.6 | 109 | 94.0 | 0.75 | 12.0 | Br 96%; stretches Ta–Br |
| 170.5 | A | 0.0460 | 19.4 | 138 | 129 | 0.73 | 15.8 | Br 95% |
| 177.3 | A | 0.0081 | 21.1 | 148 | 123 | 0.75 | 14.1 | Br 68%, Lu 29% |
| 183.8 | A | 1.26 | 7.14 | 107 | 142 | 0.25 | 15.3 | Br 72%, Lu 28% |
| 205.5 | A | 0.605 | 2.33 | 43.6 | 48.1 | 0.19 | 4.3 | Se 56%, Br 34%; stretches Se–Br |
| 214.3 | A | 7.30 | 6.03 | 371 | 325 | 0.05 | 27.3 | Br 80%, Ta 18%; stretches Ta–Br |
| 219.2 | A | 0.0074 | 1.97 | 14.1 | 54.9 | 0.72 | 4.5 | Br 85%; stretches Ta–Br |
| 220.6 | A | 3.96 | 5.90 | 219 | 198 | 0.09 | 15.9 | Br 86%; stretches Ta–Br |
| 231.5 | A | 6.55 | 10.1 | 366 | 274 | 0.09 | 20.4 | Br 63%, Ta 22%; stretches Ta–Br |
| 232.3 | A | 0.0117 | 5.25 | 37.3 | 153 | 0.73 | 11.3 | Br 63%, Ta 34%; stretches Ta–Br |
| 235.6 | A | 0.543 | 20.2 | 166 | 143 | 0.58 | 10.3 | Br 60%, Ta 28%; stretches Ta–Br |
| 236.3 | A | 0.0157 | 28.8 | 202 | 194 | 0.75 | 14.0 | Br 50%, Se 31%, Ta 16%; stretches Se–Br and Ta–Br |
| 241.6 | A | 1.77 | 16.1 | 192 | 153 | 0.34 | 10.6 | Br 67%, Se 29%; stretches Se–Br and Ta–Br |
| 248.4 | A | 1.63 | 18.0 | 199 | 147 | 0.37 | 9.8 | Br 73%, Ta 27%; stretches Ta–Br |
| 249.6 | A | 0.0046 | 2.54 | 18.0 | 73.7 | 0.73 | 4.9 | Br 70%, Ta 29%; stretches Ta–Br |
| 254.8 | A | 1.33 | 2.91 | 80.3 | 174 | 0.12 | 11.1 | Br 68%, Ta 27%; stretches Ta–Br |
| 258.7 | A | 6.08 | 12.0 | 357 | 323 | 0.11 | 20.1 | Br 66%, Ta 21%; stretches Ta–Br |
| 262.8 | A | 17.2 | 7.75 | 828 | 611 | 0.03 | 37.2 | Br 75%, Ta 25%; stretches Ta–Br |
| 264.6 | A | 1.73 | 1.78 | 90.3 | 178 | 0.06 | 10.7 | Br 71%, Ta 26%; stretches Ta–Br |

The Raman tensors are static ones, which hold for a laser well below the crystal's electronic transitions. On its k-mesh, r²SCAN+rVV10 gives a gap of 2.04 eV and a smallest direct gap of 2.08 eV. The r²SCAN run for the field gives a gap of 2.08 eV on its own mesh. The laser's 2.33 eV is above every gap calculated here, so the crystal is likely to absorb the light and scatter it resonantly.

These gaps are only a guide to where absorption starts, since semilocal functionals tend to make gaps too small, a k-mesh can miss the band edges, and excitons are left out. The modes' frequencies and symmetries don't depend on the laser, but the strengths are those of scattering far from resonance, and a spectrum measured with this laser may have different ones.

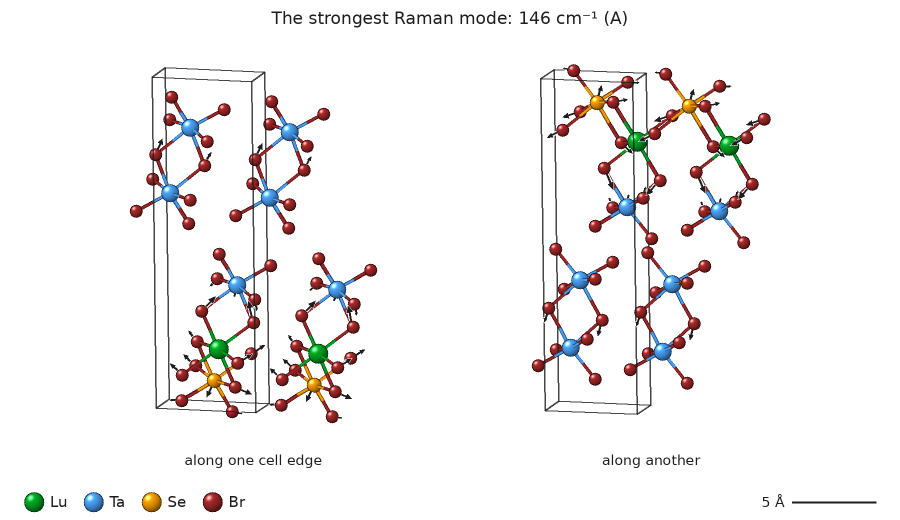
The strongest Raman mode of polymorph S2 of LuTa3SeBr22, at 146 cm⁻¹ (A). Its kinetic energy and motion: Br 91%. The arrows give the atoms' displacements, much enlarged and seen along two edges of the cell. Those under 15% of the largest are left out.

With each line a Lorentzian of 6 cm⁻¹, an assumed width, the spectrum's peaks are as follows, in % of the tallest.

| cm⁻¹ | Height |
| --- | --- |
| 21 | 16.3 |
| 30 | 12.0 |
| 40 | 37.3 |
| 45 | 36.3 |
| 80 | 49.3 |
| 89 | 40.4 |
| 107 | 34.4 |
| 116 | 65.2 |
| 126 | 76.8 |
| 146 | 100.0 |
| 151 | 76.5 |
| 166 | 24.7 |
| 170 | 23.6 |
| 177 | 18.8 |
| 184 | 17.1 |
| 214 | 27.0 |
| 220 | 23.1 |
| 232 | 34.6 |
| 249 | 19.1 |
| 263 | 42.6 |

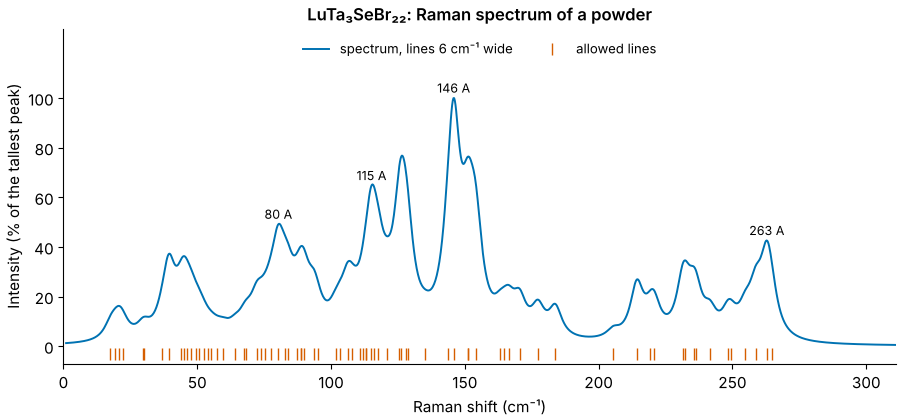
The Stokes Raman spectrum of a powder of polymorph S2 of LuTa3SeBr22, for a laser at 532 nm and 300 K, with resonance left out, with an assumed width of 6 cm⁻¹. The ticks mark every real line that symmetry allows.

## Error bars

The program's estimate of 0.245 Å² is 1% of the largest slope, 43.3 Å². An area goes as a slope's square, so the strongest lines' areas are within about 2%, and weak lines' less well.

The error bars are numerical, and rounded up. They leave out the functional's own error, which is usually the larger, and all effects of temperature.

```
Our DFT code, r²SCAN, the Raman tensors by third-order perturbation theory: 27 atoms (P1 at rest), 4×4×2 k-points, 500 eV, 30 s on one NVIDIA H100 GPU
```

## Limits

The polarisability is the static one. Widths are assumed, and overtones and longitudinal lines are left out.
